# Phonon polaritons: Y2Si3Se3F30, polymorph F2

The nominal charges in Y2Si3Se3F30 are Y +3, Si +4, Se +4 and F -1.

The state of this polymorph that was run is F2-1.

The modes are from r²SCAN+rVV10, and the response to a field from r²SCAN, in our DFT code.

Light and a polar vibration of the same frequency mix into a phonon polariton. Its wave vector is k = 2πν√ε(ν), where ε(ν) is ε∞ plus each mode's S/(ν₀² − ν²). The strengths S follow from the Born charges and the modes, and are printed in the log of the infrared spectrum.

With ε∞ of 2.017, 2.087 and 2.069 along x, y and z, and without damping, these give the following. A dash marks a negative permittivity, at which no wave travels. Only the diagonal is used, which is approximate in a crystal of this low symmetry.

| cm⁻¹ | ε xx | ε yy | ε zz | k/2π along x, y, z's fields (cm⁻¹) |
| --- | --- | --- | --- | --- |
| 15.4 | 4.72 | 5.12 | 4.52 | 33 35 33 |
| 30.4 | 5.33 | 5.31 | 4.64 | 70 70 65 |
| 45.4 | 5.20 | 6.14 | 4.74 | 103 112 99 |
| 60.4 | 5.34 | 3.92 | 4.90 | 140 120 134 |
| 75.4 | -0.21 | 2.95 | 2.93 | – 129 129 |
| 90.4 | 4.34 | 4.97 | 4.53 | 188 202 192 |
| 105.4 | 2.20 | 5.10 | 4.07 | 156 238 213 |
| 120.4 | 4.46 | 4.95 | 5.13 | 254 268 273 |
| 135.4 | 4.51 | 4.48 | 1.97 | 287 287 190 |
| 150.4 | 5.58 | 0.00 | 0.76 | 355 – 131 |
| 165.4 | 8.24 | 7.13 | 5.05 | 475 442 372 |
| 180.4 | -2.50 | 5.17 | 1.09 | – 410 188 |
| 195.4 | 9.92 | 9.22 | 3.61 | 615 593 371 |
| 210.4 | -22.35 | -0.68 | 4.50 | – – 446 |
| 225.4 | 26.60 | 15.09 | 5.14 | 1162 876 511 |
| 240.4 | -1.73 | 25.64 | 8.38 | – 1217 696 |
| 255.4 | -5.41 | -5.02 | 5.75 | – – 612 |
| 270.4 | 0.34 | -2.32 | 1.43 | 158 – 323 |
| 285.4 | 7.39 | 1.27 | 17.21 | 776 321 1184 |
| 300.4 | 2.74 | 2.67 | 15.56 | 497 491 1185 |
| 315.4 | 3.87 | 4.26 | -5.23 | 621 651 – |
| 330.4 | -23.04 | 3.65 | -25.09 | – 631 – |
| 345.4 | 0.65 | -0.81 | -9.49 | 279 – – |
| 360.4 | 7.10 | 2.13 | 2.12 | 960 526 525 |
| 375.4 | 1.83 | 18.01 | 6.90 | 508 1593 986 |
| 390.4 | 16.70 | 2.72 | 79.35 | 1595 644 3478 |
| 405.4 | -0.78 | 14.94 | 8.09 | – 1567 1153 |
| 420.4 | 0.99 | -0.27 | 0.96 | 418 – 412 |
| 435.4 | 0.83 | 1.22 | 1.22 | 398 481 480 |
| 450.4 | 1.80 | -2.94 | 1.97 | 605 – 632 |
| 465.4 | 2.89 | 1.78 | 3.28 | 791 621 843 |
| 480.4 | 1.91 | 1.81 | 1.29 | 664 646 545 |
| 495.4 | 0.47 | 3.22 | 0.64 | 339 889 396 |
| 510.4 | 1.28 | 1.76 | 1.39 | 577 676 601 |
| 525.4 | 1.69 | 2.21 | 1.75 | 683 782 695 |
| 540.4 | 1.92 | 2.68 | 1.94 | 748 885 753 |
| 555.4 | 2.11 | 3.92 | 2.18 | 806 1100 820 |
| 570.4 | 2.29 | 3.04 | 2.39 | 863 995 882 |
| 585.4 | 2.49 | 3.75 | 2.64 | 924 1134 952 |
| 600.4 | 2.77 | 5.07 | 3.01 | 999 1352 1042 |
| 615.4 | 3.33 | -28.02 | 0.36 | 1123 – 371 |
| 630.4 | -3.97 | -1.16 | -0.30 | – – – |
| 645.4 | 2.90 | 5.62 | 3.97 | 1099 1529 1286 |
| 660.4 | 2.09 | 12.63 | 6.01 | 955 2347 1619 |
| 675.4 | 2.78 | -3.80 | -11.60 | 1125 – – |
| 690.4 | 4.10 | 12.55 | 2.69 | 1398 2446 1132 |
| 705.4 | 6.35 | 5.29 | 4.89 | 1777 1622 1559 |
| 720.4 | 17.22 | -1.93 | 0.73 | 2990 – 614 |
| 735.4 | 6.60 | -0.04 | 3.59 | 1889 – 1393 |
| 750.4 | -2.99 | -0.22 | 1.49 | – – 915 |
| 765.4 | -0.52 | 0.48 | 3.36 | – 528 1403 |
| 780.4 | 0.04 | 0.31 | 1.62 | 149 436 993 |
| 795.4 | -0.60 | 0.32 | -12.63 | – 452 – |
| 810.4 | 0.59 | 0.75 | -0.55 | 622 700 – |
| 825.4 | 0.85 | 0.92 | 0.35 | 760 790 491 |
| 840.4 | 1.02 | 1.04 | 0.74 | 849 859 724 |
| 855.4 | 1.15 | 1.15 | 0.98 | 918 918 845 |
| 870.4 | 1.26 | 1.24 | 1.14 | 977 971 930 |
| 885.4 | 1.35 | 1.33 | 1.27 | 1030 1020 999 |
| 900.4 | 1.44 | 1.41 | 1.38 | 1080 1068 1059 |
| 915.4 | 1.52 | 1.49 | 1.49 | 1129 1116 1117 |
| 930.4 | 1.61 | 1.57 | 1.60 | 1182 1167 1177 |
| 945.4 | 1.74 | 1.69 | 1.75 | 1247 1228 1249 |
| 960.4 | 2.01 | 1.90 | 2.04 | 1360 1323 1373 |
| 975.4 | -108.10 | -68.13 | -113.03 | – – – |
| 990.4 | 1.32 | 1.66 | 1.43 | 1137 1277 1185 |
| 1005.4 | 1.66 | 2.55 | 2.25 | 1294 1605 1506 |
| 1020.4 | 2.09 | 0.26 | 0.59 | 1475 522 785 |
| 1035.4 | -5.87 | -0.13 | -0.69 | – – – |
| 1050.4 | 0.98 | 1.22 | 1.21 | 1041 1158 1156 |
| 1065.4 | 1.28 | 1.36 | 1.37 | 1205 1243 1246 |
| 1080.4 | 1.40 | 1.44 | 1.45 | 1278 1297 1301 |
| 1095.4 | 1.47 | 1.50 | 1.51 | 1328 1340 1344 |
| 1110.4 | 1.52 | 1.54 | 1.55 | 1369 1377 1382 |
| 1125.4 | 1.56 | 1.57 | 1.58 | 1404 1411 1416 |
| 1140.4 | 1.59 | 1.60 | 1.61 | 1436 1443 1448 |
| 1155.4 | 1.61 | 1.62 | 1.64 | 1467 1473 1478 |
| 1170.4 | 1.63 | 1.65 | 1.66 | 1496 1502 1507 |
| 1185.4 | 1.65 | 1.67 | 1.68 | 1524 1530 1535 |
| 1200.4 | 1.67 | 1.68 | 1.69 | 1551 1558 1563 |
| 1215.4 | 1.68 | 1.70 | 1.71 | 1578 1585 1590 |
| 1230.4 | 1.70 | 1.72 | 1.73 | 1604 1611 1616 |
| 1245.4 | 1.71 | 1.73 | 1.74 | 1629 1638 1642 |
| 1260.4 | 1.72 | 1.74 | 1.75 | 1654 1663 1668 |
| 1275.4 | 1.73 | 1.75 | 1.76 | 1679 1689 1693 |
| 1290.4 | 1.74 | 1.76 | 1.77 | 1704 1714 1718 |

Where some of the whole tensor's principal values are negative and others positive the crystal is hyperbolic, and guides light on cones. These are the ranges over which the number of negative values stays the same, leaving out those narrower than 3 cm⁻¹:

| From (cm⁻¹) | To (cm⁻¹) | Signs |
| --- | --- | --- |
| 170 | 173 | one principal value negative |
| 209 | 219 | one principal value negative |
| 221 | 226 | one principal value negative |
| 227 | 230 | two negative |
| 238 | 241 | one principal value negative |
| 254 | 261 | one principal value negative |
| 264 | 268 | one principal value negative |
| 275 | 281 | one principal value negative |
| 306 | 318 | one principal value negative |
| 319 | 323 | one principal value negative |
| 325 | 328 | one principal value negative |
| 332 | 336 | one principal value negative |
| 340 | 343 | one principal value negative |
| 343 | 348 | two negative |
| 348 | 356 | one principal value negative |
| 357 | 361 | one principal value negative |
| 363 | 368 | one principal value negative |
| 373 | 376 | one principal value negative |
| 381 | 385 | one principal value negative |
| 401 | 406 | one principal value negative |
| 407 | 412 | one principal value negative |
| 412 | 426 | one principal value negative |
| 449 | 453 | one principal value negative |
| 473 | 482 | one principal value negative |
| 491 | 497 | one principal value negative |
| 499 | 503 | one principal value negative |
| 615 | 621 | one principal value negative |
| 629 | 636 | one principal value negative |
| 664 | 670 | one principal value negative |
| 673 | 677 | two negative |
| 677 | 685 | one principal value negative |
| 694 | 699 | one principal value negative |
| 702 | 707 | one principal value negative |
| 707 | 712 | two negative |
| 714 | 717 | two negative |
| 718 | 723 | one principal value negative |
| 723 | 728 | two negative |
| 731 | 737 | one principal value negative |
| 739 | 756 | two negative |
| 756 | 772 | one principal value negative |
| 773 | 778 | two negative |
| 794 | 820 | one principal value negative |
| 975 | 986 | one principal value negative |
| 1014 | 1023 | one principal value negative |
| 1034 | 1042 | one principal value negative |

A flat face binds a surface polariton near where ε rises through −1, and a small sphere resonates where it rises through −2. Taking each axis as if it were isotropic, and leaving out crossings that lie within 1 cm⁻¹ of a mode with strength along that axis:

| Axis | ε = −1 (cm⁻¹) | ε = −2 (cm⁻¹) |
| --- | --- | --- |
| x | 181, 205, 216, 233, 243, 258, 276, 307, 326, 333, 339, 366, 389, 475, 493, 631, 657, 700, 731, 761, 774, 795, 978, 1038 | 180, 205, 232, 257, 307, 326, 333, 366, 369, 404, 474, 493, 631, 656, 731, 754, 977, 1037 |
| y | 171, 205, 210, 223, 231, 246, 257, 266, 278, 326, 340, 345, 358, 372, 378, 404, 410, 417, 451, 499, 619, 630, 657, 669, 677, 704, 729, 742, 774, 977, 1017 | 171, 205, 210, 223, 230, 245, 256, 266, 277, 326, 339, 345, 358, 372, 377, 382, 403, 409, 415, 451, 618, 630, 657, 669, 676, 703, 720, 740, 976, 1016 |
| z | 147, 171, 283, 287, 321, 353, 372, 378, 392, 408, 475, 493, 630, 682, 695, 702, 710, 716, 776, 807, 978, 1016, 1035 | 147, 171, 283, 287, 334, 351, 366, 377, 391, 407, 475, 492, 680, 695, 701, 709, 775, 803, 977, 1016 |

With a break of under 0.5 cm⁻¹ taken as none, the widest band in which ε is under −1 is 739.1–761.0 cm⁻¹ along x, 706.6–729.2 cm⁻¹ along y and 306.0–320.7 cm⁻¹ along z. Such a band can end within 1 cm⁻¹ of a mode, and so at a crossing that the table leaves out.

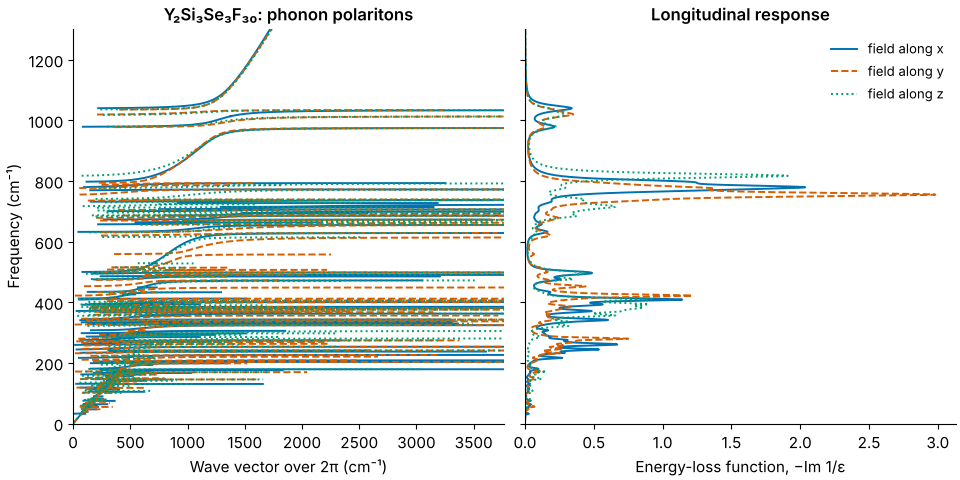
Left: the dispersion of light in polymorph F2 of Y2Si3Se3F30, without damping, for a field along each Cartesian axis. No wave travels where a curve is missing. Right: the energy-loss function with the assumed widths, which peaks at the longitudinal frequencies.

The widest ranges over which it is hyperbolic without a break, on a grid with steps of 0.22 cm⁻¹, are 739–781, 694–728 and 794–820 cm⁻¹.
